# The statistical mechanics of CsNa5O3

The nominal charges in CsNa5O3 are Cs +1, Na +1 and O -2. This works out the orderings within each of its polymorphs, which polymorph is lowest at each temperature, and whether it would split into other compounds. These energies come from a learned interatomic potential, not from DFT, and are for static structures at zero pressure. Heights are in meV per atom above the lowest state that the search found. A structure is given by its space group, its conventional cell in Å and degrees, and one atom of each site, with its Wyckoff position and fractional coordinates. Wave vectors and meshes refer to the primitive cell that was calculated, which isn't always the one printed. An atom's neighbours are those within 1.2 times the distance of its nearest, with each distance scaled by the two atoms' covalent radii, and any within the sum of those radii.

## Exchanges

The energy in eV to exchange two atoms and relax, from the cheapest to the dearest exchange tried:
In S1, in a cell of 36 atoms: Na with Cs, 2.03 to 2.28.
In S2, in a cell of 54 atoms: Na with Cs, 1.23 to 1.59.
In S3, in a cell of 54 atoms: Na with Cs, 1.27 to 1.59.
In S4, in a cell of 54 atoms: Na with Cs, 1.17 to 1.59.
In S5, in a cell of 54 atoms: Na with Cs, 1.26 to 1.59.
In S6, in a cell of 54 atoms: Na with Cs, 1.25 to 1.59.
In S7, in a cell of 54 atoms: Na with Cs, 1.26 to 1.58.
In S8, in a cell of 54 atoms: Na with Cs, 1.26 to 1.58.
In S9, in a cell of 54 atoms: Na with Cs, 1.15 to 1.58.
In S10, in a cell of 54 atoms: Na with Cs, 1.26 to 1.58.
In S11, in a cell of 54 atoms: Na with Cs, 1.20 to 1.58.
In S12, in a cell of 54 atoms: Na with Cs, 1.15 to 1.58.

## Competing phases

89 phases of these elements were relaxed in the same potential. They are known or predicted structures, some with an element swapped. The lowest mixture of them with the composition CsNa5O3, by shares of the atoms, with formation energies in eV per atom:
0.1667 of Cs2O (R-3m), -1.1378
0.8333 of Na2O (Fm-3m), -1.3988
The mixture's formation energy is -1.3553 and that of the lowest state of CsNa5O3 is -1.3512 eV per atom, so the crystal lies 4.1 meV/atom above the mixture at 0 K, without zero-point energy. At 0 K in this potential, CsNa5O3 is unstable against decomposition into Cs2O and Na2O. A competing phase that the list lacks would raise that height.

Other phases, with the space group that each started in, its formation energy in eV per atom and its height in meV per atom above that mixture's plane, which isn't unique, as the mixture has fewer phases than elements:
Cs3O (P63/mcm) -0.869, 0
Cs2O (P-3m1) -1.137, +1
Cs11O3 (P21/c) -0.751, +3
CsNaO (P4/nmm) -1.259, +9
Cs9O2 (P21/m) -0.636, +13
Cs6O (P63/m) -0.497, +26
Cs7O (P-6m2) -0.438, +28
Cs2O (Pnma) -1.103, +35
Cs5O2 (C2/c) -0.948, +36
Cs2O (P21/c) -1.092, +46
Cs4O (I-42d) -0.659, +49
Cs (Im-3m) 0.000, +64
Na2O (P42/mnm) -1.335, +64
Na2O (Pnnm) -1.335, +64
Cs (P63/mmc) 0.001, +65
Cs (Pbcm) 0.001, +65
Cs19Na (P2/m) 0.007, +90
Cs15Na (P-6m2) 0.014, +102
Cs6Na2O (I4/mmm) -0.404, +105
Cs13Na2 (P-1) 0.014, +130
Cs5Na (P4/mmm) 0.007, +136
Cs5Na (C2/m) 0.013, +142
Cs4Na (I4/mmm) 0.008, +150
Cs4Na (Ibam) 0.014, +156
Cs3Na (Cmmm) 0.010, +172
Cs3Na (P63/mmc) 0.017, +179
Cs3Na (Pm-3m) 0.023, +185
Cs5Na2 (C2/c) 0.016, +192
Cs7Na3 (P63mc) 0.019, +200
Cs2Na (I4/mmm) 0.014, +209
Cs8Na3 (R-3) 0.053, +224
Cs7Na4 (P-6m2) 0.031, +237
Cs4Na3 (P-3) 0.021, +252
Cs5Na4 (C2/m) 0.022, +260
Cs6Na5 (Immm) 0.027, +269
Cs3Na2 (R-3c) 0.058, +279
CsNa (Cmcm) 0.020, +279
Cs6Na7 (P63/mmc) 0.017, +292
Cs2Na3 (Fdd2) 0.017, +316
CsNa2 (P63/mmc) -0.005, +319
Na6O (P63/m) -0.530, +330
CsNa3 (C2/m) 0.005, +362
Cs2Na5 (C2/m) 0.020, +364
Cs2Na7 (R-3m) 0.008, +376
Cs3Na11 (Immm) 0.025, +396
CsNa5 (F-43m) 0.018, +408
Cs3Na13 (Amm2) 0.048, +430
CsNa12 (I4/mmm) 0.012, +437
CsNa7 (Immm) 0.036, +443
Na (Im-3m) 0.000, +455
Na (I-43d) 0.000, +455
Na (P63/mmc) 0.000, +455
CsO (Immm) -1.197, +478
CsO (Cmce) -1.185, +490
CsO (P-62m) -1.167, +508
NaO (P-62m) -1.256, +614
NaO (Immm) -1.248, +623
NaO (Cmce) -1.245, +626
NaO (P63/mmc) -1.242, +629
Cs2O3 (I-43d) -1.014, +983
Na2O3 (I-43d) -0.929, +1224
CsO2 (I4/mmm) -0.942, +1270
CsO2 (P21/m) -0.939, +1273
CsO2 (I4/mmm) -0.939, +1273
CsO2 (Cmmm) -0.912, +1300
Cs3NaO8 (I-42m) -0.874, +1370
CsNaO4 (Amm2) -0.857, +1420
NaO2 (Pnnm) -0.833, +1509
NaO2 (Pa-3) -0.829, +1514
NaO2 (P21/c) -0.815, +1527
NaO2 (Pbca) -0.808, +1534
CsO3 (P21/c) -0.646, +1834
NaO3 (Imm2) -0.576, +2003
Cs2O9 (P21/c) -0.458, +2242
NaO4 (P4/mbm) -0.424, +2296
Na2O9 (P21/c) -0.393, +2378
CsO8 (P1) -0.261, +2667
CsO8 (C2) -0.255, +2673
NaO8 (Cm) -0.184, +2787
NaO8 (C2) -0.173, +2798
NaO8 (C2/m) -0.171, +2800
O2 (C2/m) 0.000, +3286
O2 (P41212) 0.000, +3286

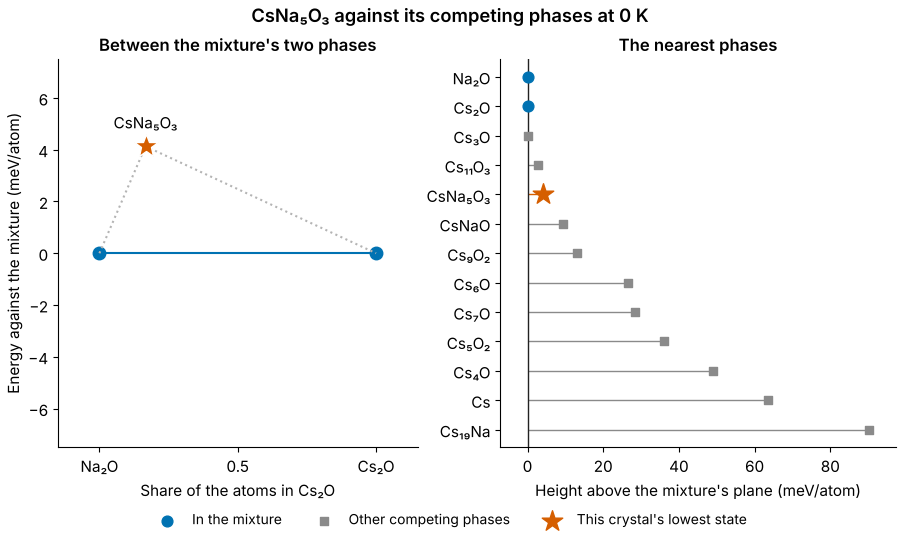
At 0 K the lowest state of CsNa5O3 lies 4.1 meV/atom above the lowest mixture of the competing phases that were tried, which by shares of the atoms is 83% Na2O and 17% Cs2O. On the right, the lowest form of each nearby phase is set against a plane through the mixture's energies. With fewer phases than elements that plane isn't unique, so the other phases' heights depend on its choice.

## The polymorphs against temperature

A polymorph is one ordered structure, or one framework with all its orderings, and states of nearly the same structure count as one. Its free energy is its static energy, with the free energy of its own orderings if it has any, plus harmonic vibrations, which for a framework are interpolated between those of up to three orderings. The symmetry copies of a framework's lowest ordering don't count as entropy in it. Polymorphs don't mix: at each temperature the crystal takes the one of lowest free energy. The harmonic estimate flatters floppy frameworks, above all when hot, and knows nothing of melting. Orderings are worked out for only a few frameworks at most, so any other polymorph has no entropy of mixing, and its free energy is an upper bound.

Would CsNa5O3 split into other compounds? At each temperature in K, its lowest polymorph, that polymorph's free energy in meV per atom above the products', so that it splits where this is positive, and the reaction:
0 (static): S1, +4.1; 2 CsNa5O3 → Cs2O + 5 Na2O
100: S1, +4.5; 2 CsNa5O3 → Cs2O + 5 Na2O
200: S1, +4.8; 2 CsNa5O3 → Cs2O + 5 Na2O
300: S1, +5.0; 2 CsNa5O3 → Cs2O + 5 Na2O
450: S1, +5.5; 2 CsNa5O3 → Cs2O + 5 Na2O
600: S1, +5.9; 2 CsNa5O3 → Cs2O + 5 Na2O
750: S1, +6.4; 2 CsNa5O3 → Cs2O + 5 Na2O
900: S1, +6.8; 2 CsNa5O3 → Cs2O + 5 Na2O

In this potential, at 100 and 200 K CsNa5O3 is within 5 meV/atom of Cs2O and Na2O, which is taken as too close to call; at 300, 450, 600, 750 and 900 K it is unstable, and would split into Cs2O and Na2O. The products are the lowest mixture of the competing phases at each temperature, as ordered harmonic solids or ideal gases at 1 bar. There are no liquids, so a temperature at which a gas appears is rough. They form no solid solutions, which flatters a hot crystal. Nothing here says how fast it would split.

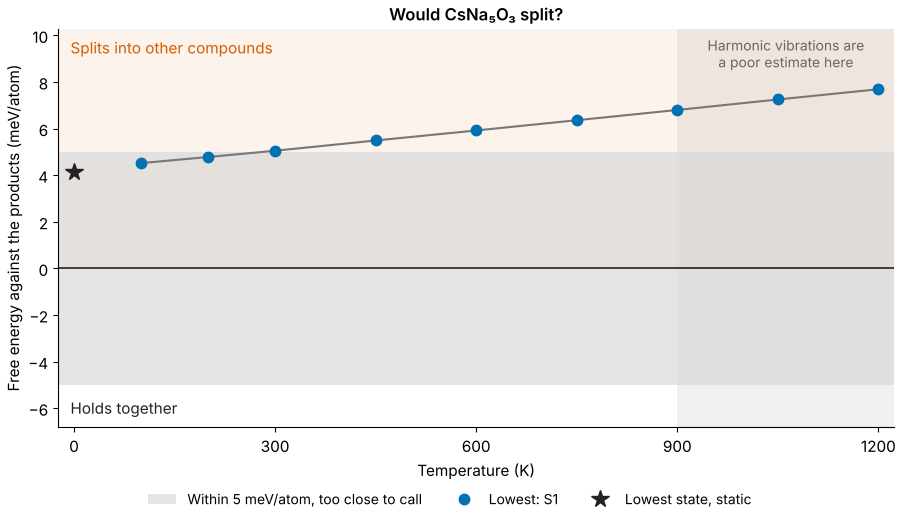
The free energy of the lowest polymorph against the lowest products at each temperature, in the learned potential with harmonic vibrations on both sides. It lies at +5.0 meV/atom at 300 K and +6.8 at 900 K. The products are Cs2O and Na2O at 300 K, and the same at 900 K. They form no solid solutions, and nothing is allowed to melt.
